# Phonon polaritons: Ca2Sn5I2O6, polymorph S1

The nominal charges in Ca2Sn5I2O6 are Ca +2, Sn +2, I -1 and O -2.

The modes are from r²SCAN+rVV10, and the response to a field from r²SCAN, in our DFT code.

Light and a polar vibration of the same frequency mix into a phonon polariton. Its wave vector is k = 2πν√ε(ν), where ε(ν) is ε∞ plus each mode's S/(ν₀² − ν²). The strengths S follow from the Born charges and the modes, and are printed in the log of the infrared spectrum.

With ε∞ of 5.877, 4.679 and 5.077 along x, y and z, and without damping, these give the following. A dash marks a negative permittivity, at which no wave travels. Only the diagonal is used, which is approximate in a crystal of this low symmetry.

| cm⁻¹ | ε xx | ε yy | ε zz | k/2π along x, y, z's fields (cm⁻¹) |
| --- | --- | --- | --- | --- |
| 10.4 | 20.63 | 8.59 | 10.48 | 47 30 34 |
| 20.4 | 22.00 | 8.77 | 10.90 | 96 60 67 |
| 30.4 | 27.94 | 9.97 | 12.35 | 161 96 107 |
| 40.4 | -39.87 | -16.83 | -204.51 | – – – |
| 50.4 | 56.24 | 10.24 | 11.13 | 378 161 168 |
| 60.4 | -49.43 | 9.06 | 4.49 | – 182 128 |
| 70.4 | -14.40 | 4.45 | 5.74 | – 148 169 |
| 80.4 | 0.86 | 2.88 | 8.90 | 75 137 240 |
| 90.4 | 11.33 | 7.50 | 11.69 | 304 248 309 |
| 100.4 | 5.16 | 7.21 | 10.91 | 228 270 332 |
| 110.4 | 7.18 | 7.79 | 30.54 | 296 308 610 |
| 120.4 | 9.37 | 5.46 | 2.93 | 369 281 206 |
| 130.4 | 6.50 | 7.03 | 4.91 | 332 346 289 |
| 140.4 | 9.28 | 8.17 | 8.83 | 428 401 417 |
| 150.4 | 12.35 | 7.89 | 6.21 | 529 422 375 |
| 160.4 | 11.20 | 8.77 | 6.22 | 537 475 400 |
| 170.4 | 1.68 | 18.03 | 7.27 | 221 724 459 |
| 180.4 | 96.39 | 24.39 | 19.15 | 1771 891 790 |
| 190.4 | 6.74 | 13.77 | 10.72 | 494 707 623 |
| 200.4 | 8.34 | 3.70 | 6.64 | 579 385 516 |
| 210.4 | 9.77 | 8.30 | 8.16 | 658 606 601 |
| 220.4 | 8.19 | 3.46 | 8.21 | 631 410 632 |
| 230.4 | 9.58 | 4.16 | 9.26 | 713 470 701 |
| 240.4 | 12.14 | 6.38 | 26.82 | 838 607 1245 |
| 250.4 | 13.33 | 6.60 | 5.73 | 914 643 599 |
| 260.4 | 11.00 | 6.69 | 4.82 | 864 674 572 |
| 270.4 | 11.42 | 7.05 | 4.24 | 914 718 557 |
| 280.4 | 17.07 | 8.06 | 7.04 | 1159 796 744 |
| 290.4 | 14.56 | 7.79 | 8.46 | 1108 810 844 |
| 300.4 | 8.06 | 6.52 | 4.44 | 853 767 633 |
| 310.4 | 50.71 | 8.65 | 16.43 | 2210 913 1258 |
| 320.4 | 7.03 | 14.05 | 5.70 | 850 1201 765 |
| 330.4 | 11.60 | 7.71 | 6.10 | 1125 917 816 |
| 340.4 | 19.75 | 9.65 | 7.30 | 1513 1057 920 |
| 350.4 | 56.81 | 16.28 | 10.16 | 2641 1414 1117 |
| 360.4 | -33.30 | 2.82 | 5.00 | – 605 806 |
| 370.4 | -3.76 | 11.08 | 8.61 | – 1233 1087 |
| 380.4 | 3.26 | 7.19 | 8.15 | 687 1020 1086 |
| 390.4 | 2.46 | 4.90 | 7.38 | 613 864 1061 |
| 400.4 | 23.95 | 11.02 | 13.44 | 1959 1329 1468 |
| 410.4 | -29.49 | 8.58 | 7.63 | – 1202 1133 |
| 420.4 | -9.11 | 3.37 | 0.15 | – 771 165 |
| 430.4 | -1.87 | 8.38 | 11.25 | – 1246 1443 |
| 440.4 | -2.79 | 11.22 | -3.92 | – 1475 – |
| 450.4 | 0.66 | 20.80 | 3.56 | 366 2054 850 |
| 460.4 | -0.48 | -3.08 | 3.99 | – – 920 |
| 470.4 | 1.18 | 7.53 | 5.94 | 510 1291 1146 |
| 480.4 | 2.02 | 12.67 | 7.76 | 684 1710 1338 |
| 490.4 | 2.78 | 21.69 | 11.54 | 818 2284 1666 |
| 500.4 | 6.60 | 139.02 | 123.05 | 1285 5900 5551 |
| 510.4 | 2.28 | -41.14 | -2.43 | 771 – – |
| 520.4 | 3.29 | -12.29 | 2.42 | 944 – 809 |
| 530.4 | 3.89 | -5.59 | 4.48 | 1046 – 1123 |
| 540.4 | 4.63 | -2.14 | 6.43 | 1162 – 1370 |
| 550.4 | 6.63 | 1.84 | 10.72 | 1417 746 1802 |
| 560.4 | 2.65 | -4.36 | 7.90 | 912 – 1575 |
| 570.4 | -1.94 | -3.37 | -19.98 | – – – |
| 580.4 | 2.33 | -0.67 | -1.87 | 887 – – |
| 590.4 | 3.10 | 0.22 | 0.79 | 1040 278 524 |
| 600.4 | 3.50 | 0.80 | 1.98 | 1123 535 845 |
| 610.4 | 3.77 | 1.22 | 2.71 | 1185 674 1004 |
| 620.4 | 3.98 | 1.55 | 3.24 | 1238 773 1116 |
| 630.4 | 4.16 | 1.83 | 3.67 | 1286 852 1207 |
| 640.4 | 4.33 | 2.06 | 4.06 | 1332 918 1290 |
| 650.4 | 4.48 | 2.25 | 4.45 | 1377 976 1372 |
| 660.4 | 4.65 | 2.42 | 4.90 | 1424 1028 1461 |
| 670.4 | 4.85 | 2.57 | 5.47 | 1476 1075 1568 |
| 680.4 | 5.12 | 2.70 | 6.36 | 1540 1118 1716 |
| 690.4 | 5.64 | 2.82 | 8.20 | 1640 1159 1977 |
| 700.4 | 7.66 | 2.93 | 15.86 | 1938 1199 2789 |
| 710.4 | -0.02 | 3.01 | -14.04 | – 1232 – |
| 720.4 | 3.32 | 3.10 | -1.22 | 1313 1268 – |
| 730.4 | 3.92 | 3.18 | 0.98 | 1447 1302 724 |
| 740.4 | 4.20 | 3.25 | 1.92 | 1517 1335 1026 |
| 750.4 | 4.37 | 3.32 | 2.45 | 1568 1366 1176 |
| 760.4 | 4.48 | 3.38 | 2.81 | 1610 1397 1274 |
| 770.4 | 4.58 | 3.43 | 3.06 | 1648 1427 1347 |
| 780.4 | 4.65 | 3.48 | 3.25 | 1683 1457 1407 |
| 790.4 | 4.71 | 3.53 | 3.40 | 1716 1486 1458 |
| 800.4 | 4.77 | 3.58 | 3.53 | 1748 1514 1504 |
| 810.4 | 4.82 | 3.62 | 3.63 | 1779 1542 1545 |
| 820.4 | 4.86 | 3.66 | 3.73 | 1809 1569 1584 |
| 830.4 | 4.90 | 3.70 | 3.80 | 1838 1596 1620 |
| 840.4 | 4.94 | 3.73 | 3.87 | 1867 1623 1654 |
| 850.4 | 4.97 | 3.76 | 3.94 | 1896 1650 1687 |
| 860.4 | 5.00 | 3.79 | 3.99 | 1924 1676 1719 |
| 870.4 | 5.03 | 3.82 | 4.04 | 1952 1702 1750 |
| 880.4 | 5.06 | 3.85 | 4.09 | 1980 1728 1780 |
| 890.4 | 5.08 | 3.88 | 4.13 | 2008 1753 1810 |
| 900.4 | 5.11 | 3.90 | 4.17 | 2035 1779 1838 |

Where some of the whole tensor's principal values are negative and others positive the crystal is hyperbolic, and guides light on cones. These are the ranges over which the number of negative values stays the same, leaving out those narrower than 3 cm⁻¹:

| From (cm⁻¹) | To (cm⁻¹) | Signs |
| --- | --- | --- |
| 57 | 66 | one principal value negative |
| 69 | 79 | one principal value negative |
| 112 | 118 | one principal value negative |
| 217 | 220 | one principal value negative |
| 242 | 246 | one principal value negative |
| 297 | 302 | one principal value negative |
| 312 | 318 | one principal value negative |
| 357 | 372 | one principal value negative |
| 373 | 387 | one principal value negative |
| 406 | 416 | one principal value negative |
| 416 | 421 | two negative |
| 421 | 436 | one principal value negative |
| 437 | 455 | one principal value negative |
| 456 | 470 | one principal value negative |
| 501 | 505 | one principal value negative |
| 505 | 514 | two negative |
| 514 | 556 | one principal value negative |
| 558 | 567 | one principal value negative |
| 568 | 574 | two negative |
| 574 | 597 | one principal value negative |
| 707 | 728 | one principal value negative |

A flat face binds a surface polariton near where ε rises through −1, and a small sphere resonates where it rises through −2. Taking each axis as if it were isotropic, and leaving out crossings that lie within 1 cm⁻¹ of a mode with strength along that axis:

| Axis | ε = −1 (cm⁻¹) | ε = −2 (cm⁻¹) |
| --- | --- | --- |
| x | 78, 94, 125, 170, 182, 286, 299, 317, 356, 375, 390, 432, 445, 459, 506, 558, 571, 710 | 77, 94, 125, 170, 182, 299, 317, 356, 374, 430, 442, 458, 558, 570, 709 |
| y | 198, 219, 226, 323, 355, 359, 374, 408, 418, 461, 544, 564, 578 | 198, 219, 226, 355, 358, 373, 407, 418, 461, 541, 563, 573 |
| z | 42, 59, 117, 125, 145, 246, 254, 298, 314, 408, 420, 442, 512, 558, 583, 721 | 42, 58, 116, 145, 246, 254, 298, 314, 408, 419, 442, 511, 558, 580, 719 |

With a break of under 0.5 cm⁻¹ taken as none, the widest band in which ε is under −1 is 415.7–431.6 cm⁻¹ along x, 505.1–544.1 cm⁻¹ along y and 567.5–582.7 cm⁻¹ along z. Such a band can end within 1 cm⁻¹ of a mode, and so at a crossing that the table leaves out.

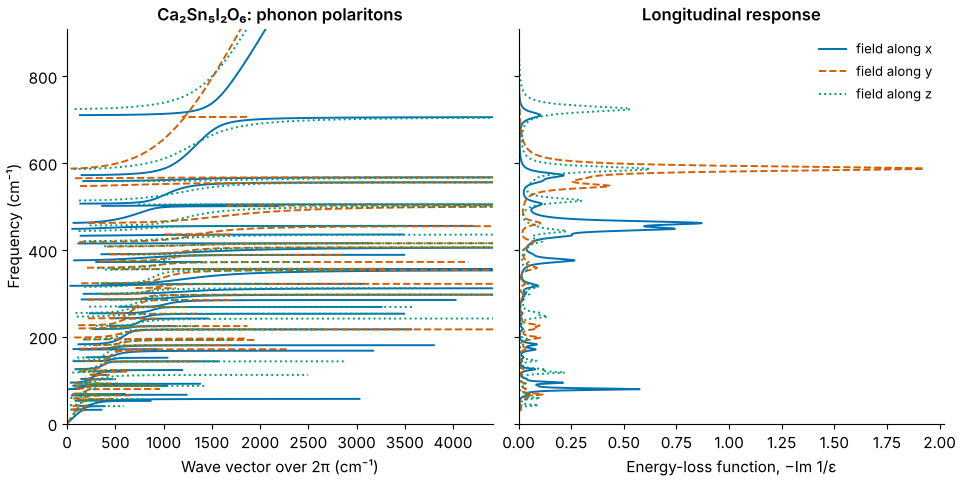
Left: the dispersion of light in polymorph S1 of Ca2Sn5I2O6, without damping, for a field along each Cartesian axis. No wave travels where a curve is missing. Right: the energy-loss function with the assumed widths, which peaks at the longitudinal frequencies.

The widest ranges over which it is hyperbolic without a break, on a grid with steps of 0.15 cm⁻¹, are 501–597, 406–455 and 357–387 cm⁻¹.
